# The search for the structures of NaZn6Cu6Ag5I24

The nominal charges in NaZn6Cu6Ag5I24 are Na +1, Zn +2, Cu +1, Ag +1 and I -1. A search relaxed 31796 starts, in cells of up to 42 atoms, and found 2810 distinct states, numbered from the lowest. These energies come from a learned interatomic potential, not from DFT, and are for static structures at zero pressure. They are in meV per atom above the lowest state. A structure is given by its space group, its conventional cell in Å and degrees, and one atom of each site, with its Wyckoff position and fractional coordinates. Wave vectors and meshes refer to the primitive cell that was calculated, which isn't always the one printed. An atom's neighbours are those within 1.2 times the distance of its nearest, with each distance scaled by the two atoms' covalent radii, and any within the sum of those radii.

## The course of the search

Of the states, 975 lie within 5 meV/atom of the lowest, 1051 within 10, 1328 within 25, 2341 within 50 and 2810 within 100. After the first search, 3 more lineages each began from starts of their own, and then all were merged. Before the merger the first search ended at 0.0 meV/atom, and the others at +0.1, 0.0 and 0.0. No start reached the lowest state directly: it came from changing or reordering another. Within 50 meV/atom of it, starts reached 2305 states, 1755 of them only once and 224 twice. By the Chao1 estimate about 6841 more in that range were missed.

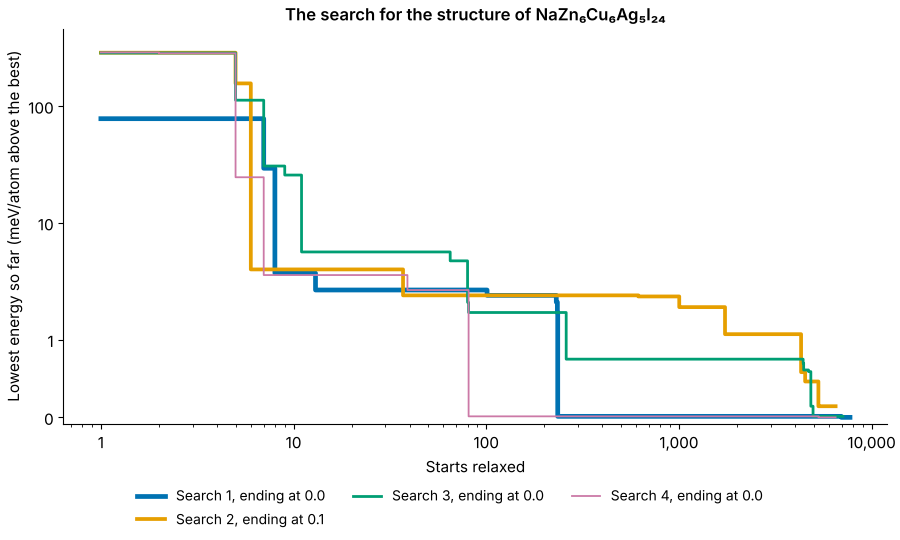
The lowest energy against the number of starts in 4 independent searches, which ended at 0.0, 0.1, 0.0 and 0.0 meV/atom above the lowest state. They were then merged, and 3,960 more starts, not shown, found nothing lower. The energy axis is linear up to 1 meV/atom and logarithmic above.

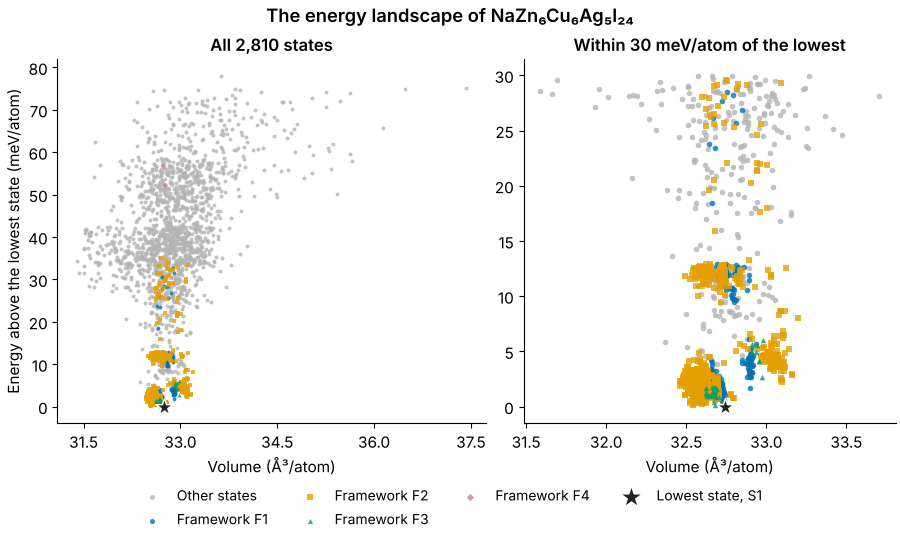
The energy and volume of the 2,810 states that the search relaxed fully, of which 1,460 lie within 30 meV/atom of the lowest. The lowest, S1, has space group P1 and 32.74 Å³/atom. Only the lower starts were followed to the end, so high states are under-counted. A framework's colour marks any state that loosely matches its geometry, in a cell of any size.

## The low-lying structures

S1, with 42 atoms in the cell that was calculated:
P1; a 10.263, b 11.251, c 13.445, α 80.2, β 88.0, γ 64.1
Na 0.356 0.941 0.813
Zn 0.954 0.890 0.868
Zn 0.524 0.605 0.646
Zn 0.624 0.557 0.201
Zn 0.189 0.278 0.986
Zn 0.288 0.227 0.532
Zn 0.854 0.942 0.316
Cu 0.874 0.557 0.450
Cu 0.775 0.603 0.900
Cu 0.542 0.227 0.784
Cu 0.439 0.276 0.232
Cu 0.206 0.891 0.120
Cu 0.105 0.942 0.565
Ag 0.132 0.551 0.705
Ag 0.008 0.615 0.146
Ag 0.801 0.215 0.039
Ag 0.679 0.272 0.477
Ag 0.465 0.885 0.371
I 0.479 0.818 0.177
I 0.212 0.802 0.951
I 0.812 0.779 0.984
I 0.634 0.496 0.020
I 0.621 0.745 0.731
I 0.002 0.414 0.836
I 0.412 0.485 0.782
I 0.760 0.431 0.580
I 0.145 0.488 0.509
I 0.885 0.473 0.278
I 0.482 0.447 0.319
I 0.300 0.165 0.352
I 0.265 0.429 0.074
I 0.664 0.085 0.168
I 0.079 0.149 0.117
I 0.433 0.110 0.925
I 0.815 0.152 0.843
I 0.549 0.141 0.613
I 0.142 0.120 0.646
I 0.968 0.832 0.687
I 0.935 0.091 0.403
I 0.330 0.752 0.500
I 0.745 0.815 0.449
I 0.092 0.768 0.252
Na has 4 I at 2.97–2.99 Å; Zn has 4 I at 2.60–2.63 Å; Cu has 4 I at 2.60–2.65 Å; Ag has 4 I at 2.81–2.83 Å.
Volume 32.74 Å³/atom. Energy 0.0 meV/atom.
By those neighbours, no two Na share an anion; no two Zn share an anion; no two Cu share an anion; no two Ag share an anion. All the bonds between cations and anions together form a three-dimensional network.

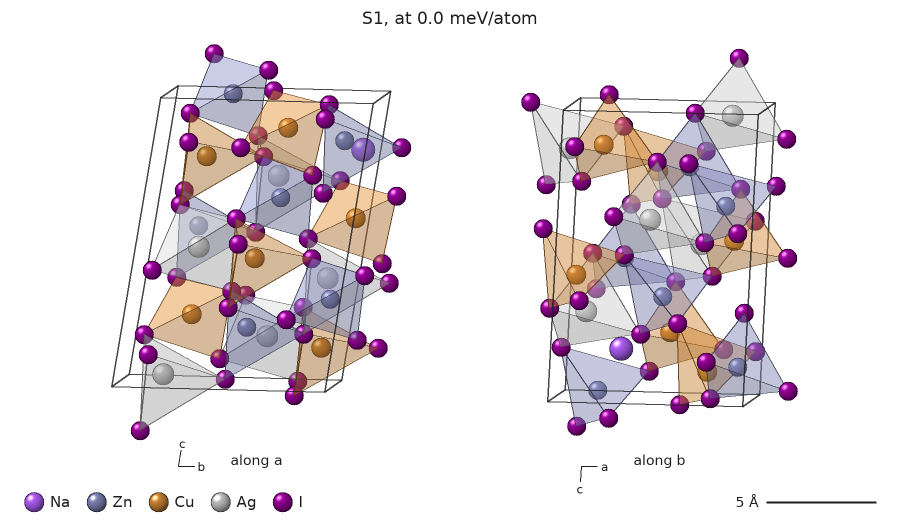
S1, at 0.0 meV/atom, seen along a (left) and along b (right), with its conventional cell outlined. Polyhedra are drawn round Zn, Cu and Ag, and the bonds of Na are left out.

S2, with 42 atoms in the cell that was calculated:
P1; a 10.250, b 11.250, c 13.470, α 80.2, β 87.9, γ 64.1
Na 0.129 0.553 0.700
Zn 0.956 0.894 0.871
Zn 0.526 0.607 0.652
Zn 0.624 0.556 0.202
Zn 0.188 0.273 0.987
Zn 0.294 0.220 0.532
Zn 0.856 0.941 0.317
Cu 0.874 0.555 0.448
Cu 0.769 0.610 0.903
Cu 0.542 0.223 0.786
Cu 0.440 0.273 0.235
Cu 0.210 0.889 0.119
Cu 0.106 0.944 0.567
Ag 0.346 0.944 0.813
Ag 0.013 0.610 0.147
Ag 0.799 0.219 0.043
Ag 0.681 0.275 0.480
Ag 0.470 0.876 0.374
I 0.481 0.817 0.178
I 0.219 0.807 0.947
I 0.816 0.780 0.987
I 0.630 0.499 0.022
I 0.604 0.759 0.739
I 0.992 0.412 0.843
I 0.422 0.480 0.788
I 0.762 0.434 0.583
I 0.150 0.481 0.496
I 0.886 0.471 0.277
I 0.484 0.445 0.320
I 0.305 0.157 0.353
I 0.269 0.422 0.074
I 0.665 0.083 0.169
I 0.080 0.145 0.121
I 0.426 0.101 0.918
I 0.812 0.154 0.848
I 0.552 0.142 0.614
I 0.151 0.115 0.652
I 0.956 0.848 0.688
I 0.936 0.091 0.405
I 0.331 0.750 0.505
I 0.748 0.813 0.451
I 0.094 0.767 0.251
Na has 4 I at 2.97–2.98 Å; Zn has 4 I at 2.60–2.63 Å; Cu has 4 I at 2.60–2.66 Å; Ag has 4 I at 2.81–2.83 Å.
Volume 32.74 Å³/atom. Energy 0.0 meV/atom.
By those neighbours, no two Na share an anion; no two Zn share an anion; no two Cu share an anion; no two Ag share an anion. All the bonds between cations and anions together form a three-dimensional network.

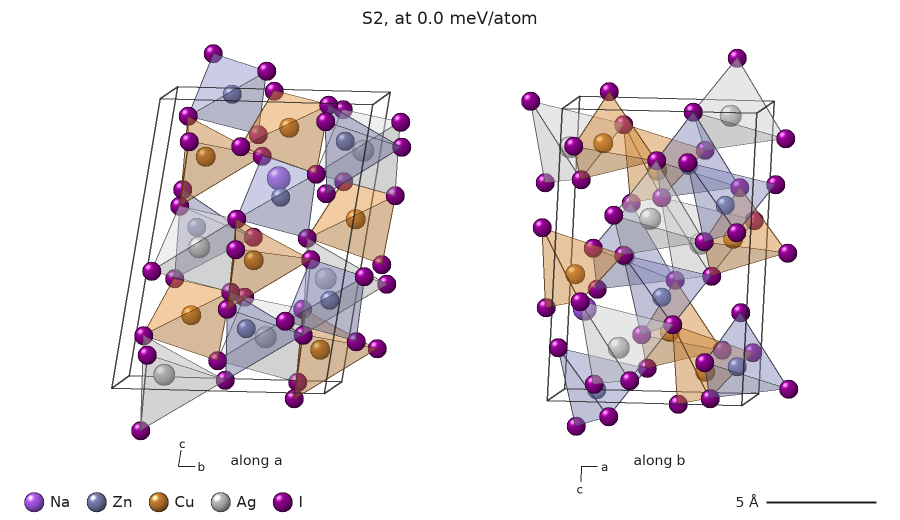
S2, at 0.0 meV/atom, seen along a (left) and along b (right), with its conventional cell outlined. Polyhedra are drawn round Zn, Cu and Ag, and the bonds of Na are left out.

S3, with 42 atoms in the cell that was calculated:
P1; a 11.450, b 11.483, c 12.138, α 105.6, β 105.4, γ 106.7
Na 0.502 0.508 0.253
Zn 0.006 0.008 0.001
Zn 0.335 0.675 0.995
Zn 0.670 0.336 0.994
Zn 0.997 0.993 0.499
Zn 0.330 0.663 0.505
Zn 0.669 0.330 0.507
Cu 0.252 0.250 0.382
Cu 0.586 0.920 0.379
Cu 0.920 0.583 0.378
Cu 0.163 0.833 0.745
Cu 0.500 0.499 0.746
Cu 0.836 0.162 0.746
Ag 0.169 0.838 0.254
Ag 0.835 0.173 0.254
Ag 0.250 0.251 0.869
Ag 0.585 0.919 0.874
Ag 0.918 0.586 0.872
I 0.262 0.450 0.314
I 0.467 0.267 0.056
I 0.219 0.058 0.186
I 0.388 0.877 0.454
I 0.608 0.123 0.313
I 0.804 0.946 0.066
I 0.554 0.737 0.177
I 0.732 0.547 0.465
I 0.939 0.784 0.308
I 0.137 0.611 0.065
I 0.883 0.389 0.181
I 0.053 0.210 0.455
I 0.290 0.471 0.803
I 0.460 0.287 0.566
I 0.212 0.030 0.671
I 0.364 0.883 0.941
I 0.625 0.134 0.801
I 0.790 0.951 0.562
I 0.547 0.698 0.675
I 0.700 0.547 0.943
I 0.957 0.806 0.806
I 0.124 0.621 0.566
I 0.884 0.364 0.678
I 0.035 0.216 0.945
Na has 4 I at 2.97–2.98 Å; Zn has 4 I at 2.60–2.64 Å; Cu has 4 I at 2.62–2.63 Å; Ag has 4 I at 2.80–2.83 Å.
Volume 32.54 Å³/atom. Energy +0.1 meV/atom.
By those neighbours, no two Na share an anion; no two Zn share an anion; the Cu polyhedra share corners with one another and form isolated groups; the Ag polyhedra share corners with one another and form isolated groups. All the bonds between cations and anions together form a three-dimensional network.

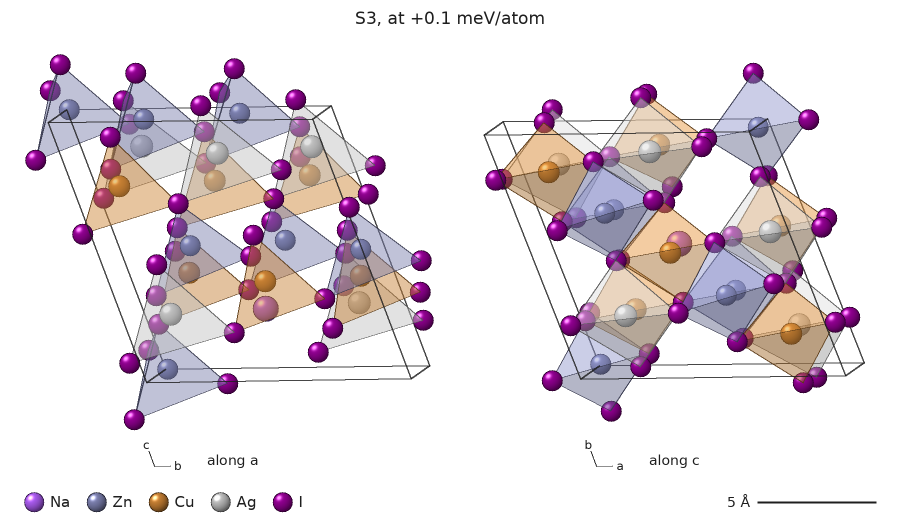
S3, at +0.1 meV/atom, seen along a (left) and along c (right), with its conventional cell outlined. Polyhedra are drawn round Zn, Cu and Ag, and the bonds of Na are left out.

S4, with 42 atoms in the cell that was calculated:
P1; a 11.427, b 11.482, c 11.740, α 81.9, β 64.9, γ 81.0
Na 0.393 0.844 0.034
Zn 0.704 0.684 0.708
Zn 0.419 0.636 0.386
Zn 0.139 0.578 0.047
Zn 0.207 0.189 0.710
Zn 0.925 0.139 0.376
Zn 0.646 0.094 0.046
Cu 0.047 0.763 0.383
Cu 0.325 0.810 0.711
Cu 0.553 0.267 0.377
Cu 0.906 0.319 0.044
Cu 0.266 0.214 0.045
Cu 0.832 0.313 0.713
Ag 0.666 0.895 0.384
Ag 0.769 0.705 0.048
Ag 0.951 0.945 0.711
Ag 0.173 0.390 0.376
Ag 0.451 0.442 0.717
I 0.560 0.864 0.651
I 0.025 0.572 0.295
I 0.945 0.727 0.629
I 0.713 0.487 0.614
I 0.284 0.814 0.317
I 0.602 0.643 0.953
I 0.661 0.672 0.313
I 0.432 0.442 0.286
I 0.845 0.933 0.977
I 0.300 0.618 0.632
I 0.190 0.794 0.957
I 0.984 0.530 0.954
I 0.070 0.365 0.641
I 0.525 0.076 0.293
I 0.451 0.228 0.623
I 0.212 0.993 0.616
I 0.795 0.311 0.291
I 0.108 0.160 0.959
I 0.169 0.173 0.291
I 0.928 0.939 0.290
I 0.345 0.425 0.982
I 0.808 0.127 0.622
I 0.730 0.302 0.961
I 0.489 0.080 0.941
Na has 4 I at 2.97–3.00 Å; Zn has 4 I at 2.60–2.64 Å; Cu has 4 I at 2.60–2.65 Å; Ag has 4 I at 2.79–2.83 Å.
Volume 32.68 Å³/atom. Energy +0.2 meV/atom.
By those neighbours, no two Na share an anion; no two Zn share an anion; the Cu polyhedra share corners with one another and form isolated groups; the Ag polyhedra share corners with one another and form isolated groups. All the bonds between cations and anions together form a three-dimensional network.

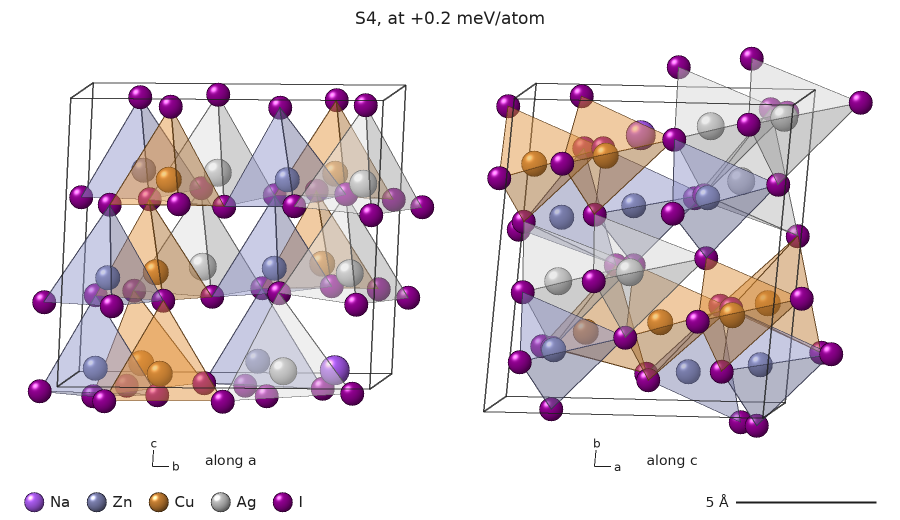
S4, at +0.2 meV/atom, seen along a (left) and along c (right), with its conventional cell outlined. Polyhedra are drawn round Zn, Cu and Ag, and the bonds of Na are left out.

S5, with 42 atoms in the cell that was calculated:
P1; a 11.361, b 11.452, c 11.486, α 73.3, β 81.8, γ 73.1
Na 0.373 0.004 0.882
Zn 0.122 0.003 0.620
Zn 0.628 0.998 0.136
Zn 0.123 0.673 0.285
Zn 0.630 0.661 0.797
Zn 0.120 0.342 0.954
Zn 0.627 0.329 0.466
Cu 0.244 0.338 0.581
Cu 0.880 0.330 0.709
Cu 0.246 0.003 0.253
Cu 0.882 0.002 0.373
Cu 0.246 0.667 0.916
Cu 0.876 0.669 0.043
Ag 0.752 0.333 0.087
Ag 0.371 0.337 0.214
Ag 0.756 0.997 0.753
Ag 0.752 0.667 0.421
Ag 0.372 0.669 0.546
I 0.819 0.916 0.996
I 0.951 0.903 0.596
I 0.061 0.252 0.557
I 0.682 0.263 0.694
I 0.315 0.935 0.477
I 0.447 0.899 0.137
I 0.559 0.243 0.048
I 0.170 0.251 0.185
I 0.824 0.577 0.661
I 0.950 0.572 0.265
I 0.062 0.921 0.222
I 0.685 0.932 0.361
I 0.315 0.602 0.140
I 0.443 0.574 0.787
I 0.569 0.905 0.706
I 0.162 0.914 0.852
I 0.821 0.249 0.328
I 0.950 0.238 0.933
I 0.057 0.589 0.892
I 0.681 0.599 0.025
I 0.310 0.285 0.804
I 0.442 0.240 0.455
I 0.561 0.574 0.383
I 0.170 0.586 0.516
Na has 4 I at 2.97–2.98 Å; Zn has 4 I at 2.60–2.63 Å; Cu has 4 I at 2.61–2.63 Å; Ag has 4 I at 2.80–2.83 Å.
Volume 32.54 Å³/atom. Energy +0.2 meV/atom.
By those neighbours, no two Na share an anion; no two Zn share an anion; the Cu polyhedra share corners with one another and form isolated groups; the Ag polyhedra share corners with one another and form isolated groups. All the bonds between cations and anions together form a three-dimensional network.

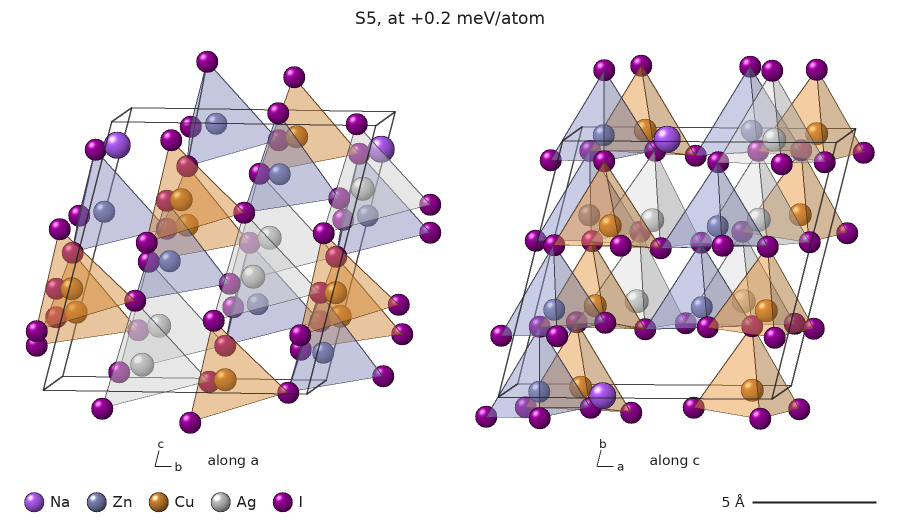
S5, at +0.2 meV/atom, seen along a (left) and along c (right), with its conventional cell outlined. Polyhedra are drawn round Zn, Cu and Ag, and the bonds of Na are left out.

S6, with 42 atoms in the cell that was calculated:
P1; a 11.397, b 11.419, c 12.320, α 105.6, β 105.4, γ 107.0
Na 0.506 0.505 0.751
Zn 0.996 0.997 0.003
Zn 0.331 0.668 0.009
Zn 0.670 0.329 0.012
Zn 0.997 0.997 0.493
Zn 0.331 0.670 0.488
Zn 0.668 0.332 0.491
Cu 0.749 0.751 0.620
Cu 0.753 0.751 0.131
Cu 0.160 0.829 0.245
Cu 0.079 0.416 0.127
Cu 0.418 0.077 0.128
Cu 0.832 0.159 0.246
Ag 0.164 0.837 0.754
Ag 0.083 0.417 0.623
Ag 0.418 0.083 0.623
Ag 0.836 0.162 0.750
Ag 0.501 0.498 0.251
I 0.542 0.737 0.678
I 0.733 0.542 0.962
I 0.939 0.784 0.816
I 0.120 0.629 0.544
I 0.862 0.389 0.692
I 0.056 0.209 0.951
I 0.280 0.449 0.835
I 0.445 0.282 0.525
I 0.198 0.062 0.691
I 0.386 0.872 0.945
I 0.622 0.117 0.830
I 0.782 0.947 0.542
I 0.547 0.725 0.193
I 0.730 0.548 0.444
I 0.959 0.785 0.314
I 0.116 0.619 0.060
I 0.878 0.374 0.197
I 0.044 0.198 0.424
I 0.278 0.449 0.315
I 0.450 0.274 0.052
I 0.206 0.037 0.185
I 0.377 0.870 0.418
I 0.627 0.120 0.311
I 0.785 0.951 0.059
Na has 4 I at 2.97–2.98 Å; Zn has 4 I at 2.60–2.63 Å; Cu has 4 I at 2.62–2.63 Å; Ag has 4 I at 2.80–2.83 Å.
Volume 32.60 Å³/atom. Energy +0.3 meV/atom.
By those neighbours, no two Na share an anion; no two Zn share an anion; the Cu polyhedra share corners with one another and form isolated groups and sheets; the Ag polyhedra share corners with one another and form isolated groups and chains. All the bonds between cations and anions together form a three-dimensional network.

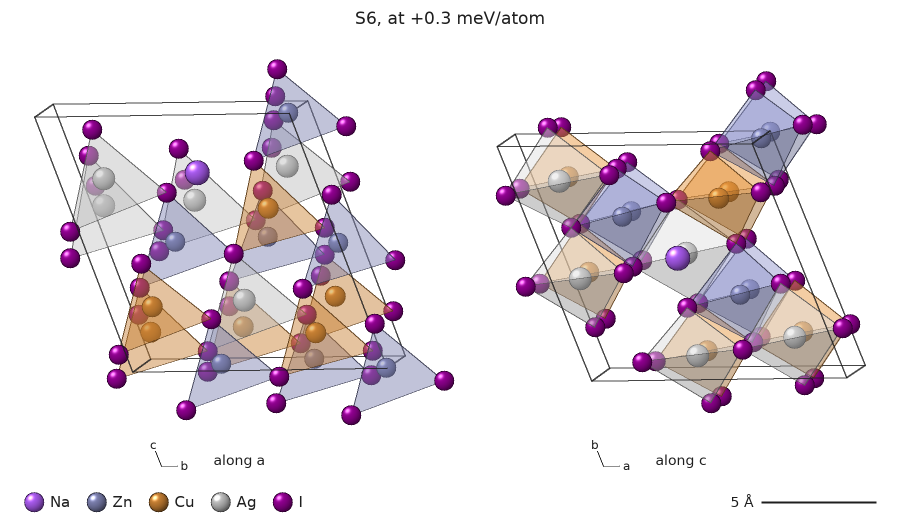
S6, at +0.3 meV/atom, seen along a (left) and along c (right), with its conventional cell outlined. Polyhedra are drawn round Zn, Cu and Ag, and the bonds of Na are left out.

S7, with 42 atoms in the cell that was calculated:
P1; a 11.451, b 11.461, c 11.776, α 82.0, β 64.7, γ 80.7
Na 0.169 0.393 0.378
Zn 0.707 0.688 0.710
Zn 0.424 0.640 0.379
Zn 0.139 0.587 0.044
Zn 0.206 0.184 0.714
Zn 0.921 0.137 0.379
Zn 0.642 0.084 0.048
Cu 0.047 0.768 0.377
Cu 0.765 0.710 0.046
Cu 0.331 0.812 0.710
Cu 0.551 0.265 0.381
Cu 0.266 0.207 0.047
Cu 0.828 0.310 0.713
Ag 0.666 0.893 0.384
Ag 0.400 0.830 0.043
Ag 0.952 0.943 0.715
Ag 0.900 0.330 0.043
Ag 0.451 0.442 0.716
I 0.565 0.866 0.648
I 0.014 0.585 0.288
I 0.950 0.728 0.623
I 0.711 0.490 0.618
I 0.286 0.814 0.308
I 0.611 0.653 0.957
I 0.666 0.679 0.293
I 0.443 0.444 0.281
I 0.842 0.922 0.979
I 0.307 0.622 0.626
I 0.213 0.798 0.957
I 0.977 0.558 0.950
I 0.062 0.363 0.658
I 0.524 0.076 0.294
I 0.449 0.226 0.626
I 0.212 0.990 0.617
I 0.789 0.316 0.309
I 0.110 0.150 0.960
I 0.167 0.162 0.292
I 0.925 0.942 0.286
I 0.338 0.422 0.982
I 0.806 0.122 0.626
I 0.710 0.297 0.960
I 0.480 0.058 0.951
Na has 4 I at 2.97–2.98 Å; Zn has 4 I at 2.60–2.63 Å; Cu has 4 I at 2.60–2.66 Å; Ag has 4 I at 2.80–2.83 Å.
Volume 32.73 Å³/atom. Energy +0.3 meV/atom.
By those neighbours, no two Na share an anion; no two Zn share an anion; no two Cu share an anion; no two Ag share an anion. All the bonds between cations and anions together form a three-dimensional network.

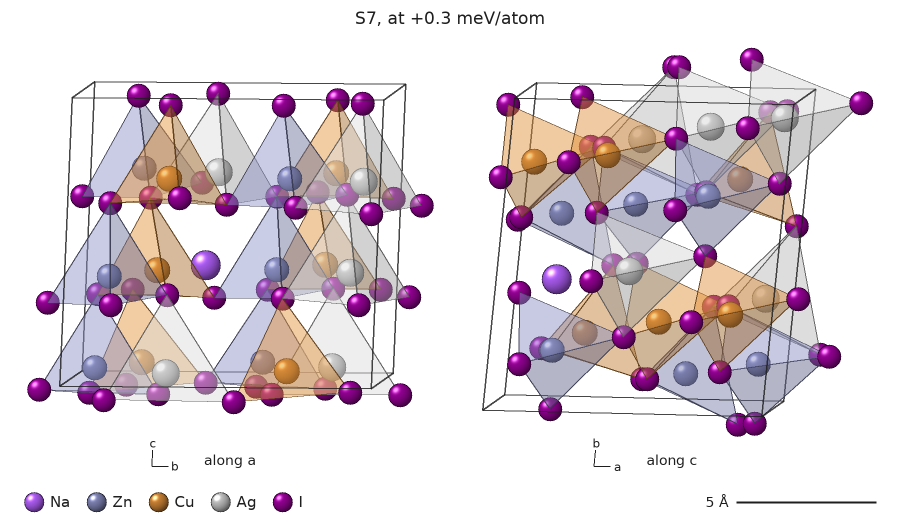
S7, at +0.3 meV/atom, seen along a (left) and along c (right), with its conventional cell outlined. Polyhedra are drawn round Zn, Cu and Ag, and the bonds of Na are left out.

S8, with 42 atoms in the cell that was calculated:
P1; a 11.428, b 11.444, c 12.204, α 105.5, β 105.5, γ 106.5
Na 0.670 0.340 0.001
Zn 0.158 0.823 0.249
Zn 0.504 0.503 0.261
Zn 0.833 0.168 0.259
Zn 0.171 0.834 0.746
Zn 0.508 0.510 0.743
Zn 0.835 0.166 0.745
Cu 0.920 0.586 0.384
Cu 0.001 0.990 0.498
Cu 0.332 0.671 0.504
Cu 0.584 0.918 0.871
Cu 0.676 0.341 0.505
Cu 0.920 0.582 0.869
Ag 0.993 0.996 0.997
Ag 0.251 0.250 0.376
Ag 0.332 0.670 0.999
Ag 0.585 0.915 0.379
Ag 0.250 0.253 0.874
I 0.291 0.471 0.311
I 0.446 0.281 0.086
I 0.219 0.026 0.185
I 0.362 0.876 0.441
I 0.622 0.135 0.312
I 0.776 0.956 0.070
I 0.559 0.698 0.185
I 0.714 0.550 0.448
I 0.948 0.783 0.307
I 0.111 0.613 0.064
I 0.904 0.381 0.211
I 0.033 0.203 0.447
I 0.291 0.460 0.788
I 0.475 0.294 0.574
I 0.216 0.034 0.676
I 0.381 0.895 0.937
I 0.615 0.106 0.784
I 0.806 0.952 0.575
I 0.548 0.716 0.681
I 0.718 0.577 0.935
I 0.958 0.781 0.796
I 0.126 0.619 0.567
I 0.885 0.375 0.686
I 0.033 0.227 0.946
Na has 4 I at 2.98 Å; Zn has 4 I at 2.61–2.64 Å; Cu has 4 I at 2.62–2.63 Å; Ag has 4 I at 2.80–2.83 Å.
Volume 32.57 Å³/atom. Energy +0.3 meV/atom.
By those neighbours, no two Na share an anion; no two Zn share an anion; the Cu polyhedra share corners with one another and form isolated groups; the Ag polyhedra share corners with one another and form isolated groups. All the bonds between cations and anions together form a three-dimensional network.

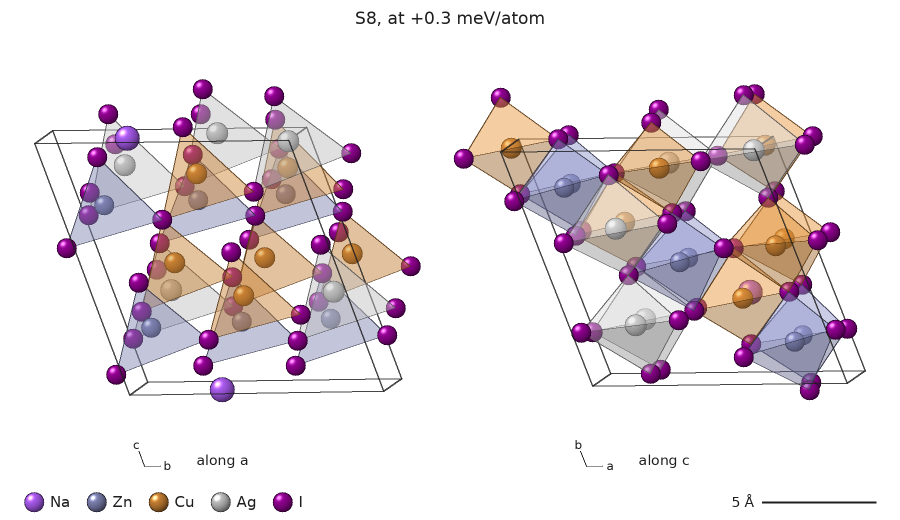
S8, at +0.3 meV/atom, seen along a (left) and along c (right), with its conventional cell outlined. Polyhedra are drawn round Zn, Cu and Ag, and the bonds of Na are left out.

S9, with 42 atoms in the cell that was calculated:
P1; a 11.361, b 11.400, c 12.292, α 105.5, β 105.2, γ 106.7
Na 0.674 0.338 0.503
Zn 0.167 0.836 0.244
Zn 0.495 0.502 0.235
Zn 0.830 0.162 0.234
Zn 0.165 0.831 0.756
Zn 0.499 0.501 0.762
Zn 0.837 0.166 0.767
Cu 0.000 0.992 0.997
Cu 0.327 0.664 0.996
Cu 0.663 0.329 0.996
Cu 0.250 0.249 0.878
Cu 0.583 0.915 0.878
Cu 0.919 0.585 0.885
Ag 0.249 0.252 0.373
Ag 0.585 0.917 0.374
Ag 0.917 0.583 0.368
Ag 0.002 0.004 0.503
Ag 0.337 0.669 0.503
I 0.281 0.461 0.288
I 0.457 0.287 0.061
I 0.215 0.036 0.174
I 0.364 0.895 0.443
I 0.611 0.115 0.276
I 0.792 0.949 0.058
I 0.544 0.704 0.169
I 0.695 0.572 0.434
I 0.949 0.796 0.289
I 0.126 0.623 0.067
I 0.879 0.367 0.170
I 0.025 0.226 0.437
I 0.284 0.454 0.813
I 0.445 0.284 0.584
I 0.221 0.041 0.700
I 0.374 0.874 0.939
I 0.618 0.119 0.812
I 0.787 0.954 0.583
I 0.555 0.707 0.700
I 0.710 0.543 0.944
I 0.951 0.784 0.810
I 0.118 0.617 0.577
I 0.902 0.377 0.714
I 0.047 0.207 0.947
Na has 4 I at 2.97–2.99 Å; Zn has 4 I at 2.61–2.63 Å; Cu has 4 I at 2.62–2.63 Å; Ag has 4 I at 2.80–2.83 Å.
Volume 32.53 Å³/atom. Energy +0.3 meV/atom.
By those neighbours, no two Na share an anion; no two Zn share an anion; the Cu polyhedra share corners with one another and form sheets; the Ag polyhedra share corners with one another and form sheets. All the bonds between cations and anions together form a three-dimensional network.

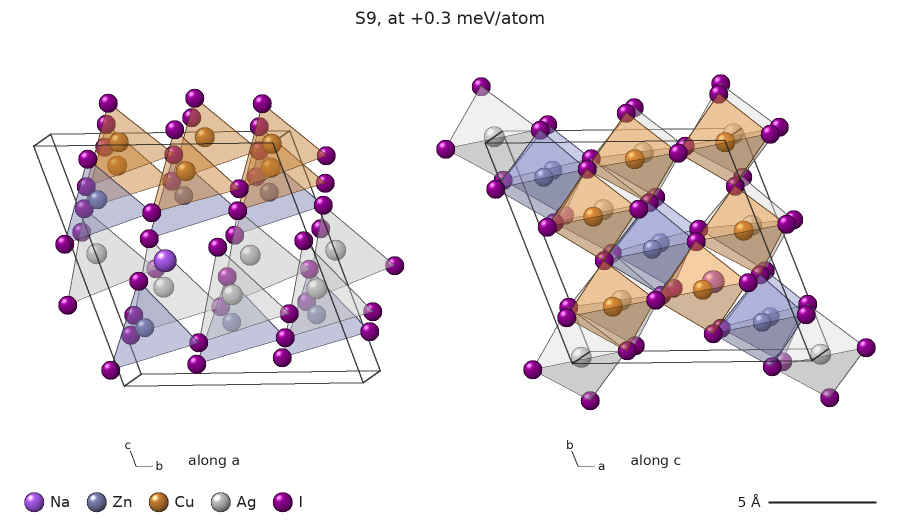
S9, at +0.3 meV/atom, seen along a (left) and along c (right), with its conventional cell outlined. Polyhedra are drawn round Zn, Cu and Ag, and the bonds of Na are left out.

S10, with 42 atoms in the cell that was calculated:
P1; a 11.406, b 11.444, c 12.290, α 105.5, β 105.7, γ 106.9
Na 0.923 0.586 0.880
Zn 0.416 0.077 0.130
Zn 0.753 0.760 0.136
Zn 0.080 0.411 0.127
Zn 0.419 0.082 0.621
Zn 0.755 0.761 0.623
Zn 0.083 0.413 0.615
Cu 0.171 0.837 0.256
Cu 0.243 0.240 0.372
Cu 0.584 0.926 0.379
Cu 0.834 0.165 0.253
Cu 0.170 0.835 0.746
Cu 0.834 0.165 0.748
Ag 0.498 0.501 0.255
Ag 0.920 0.587 0.379
Ag 0.248 0.241 0.873
Ag 0.500 0.504 0.749
Ag 0.586 0.925 0.876
I 0.456 0.279 0.318
I 0.280 0.468 0.058
I 0.374 0.869 0.188
I 0.205 0.040 0.442
I 0.795 0.964 0.323
I 0.627 0.143 0.077
I 0.707 0.538 0.170
I 0.541 0.725 0.449
I 0.141 0.627 0.312
I 0.965 0.823 0.085
I 0.037 0.202 0.186
I 0.864 0.364 0.440
I 0.476 0.283 0.816
I 0.283 0.457 0.544
I 0.366 0.868 0.670
I 0.203 0.023 0.944
I 0.813 0.964 0.817
I 0.629 0.134 0.564
I 0.702 0.539 0.655
I 0.539 0.712 0.955
I 0.154 0.627 0.804
I 0.967 0.816 0.569
I 0.031 0.203 0.672
I 0.862 0.349 0.945
Na has 4 I at 2.97–2.98 Å; Zn has 4 I at 2.60–2.63 Å; Cu has 4 I at 2.62–2.63 Å; Ag has 4 I at 2.80–2.83 Å.
Volume 32.62 Å³/atom. Energy +0.3 meV/atom.
By those neighbours, no two Na share an anion; no two Zn share an anion; the Cu polyhedra share corners with one another and form isolated groups and chains; the Ag polyhedra share corners with one another and form isolated groups. All the bonds between cations and anions together form a three-dimensional network.

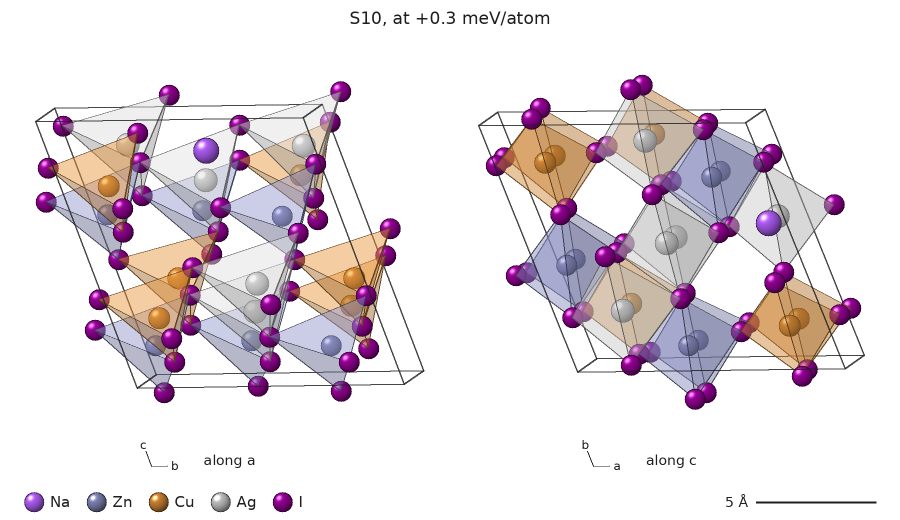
S10, at +0.3 meV/atom, seen along a (left) and along c (right), with its conventional cell outlined. Polyhedra are drawn round Zn, Cu and Ag, and the bonds of Na are left out.

S11, with 42 atoms in the cell that was calculated:
P1; a 11.401, b 11.458, c 12.282, α 105.6, β 105.6, γ 106.9
Na 0.669 0.339 0.500
Zn 0.168 0.832 0.243
Zn 0.504 0.511 0.247
Zn 0.833 0.163 0.246
Zn 0.164 0.827 0.753
Zn 0.502 0.509 0.760
Zn 0.828 0.160 0.756
Cu 0.994 0.989 0.996
Cu 0.334 0.674 0.003
Cu 0.583 0.916 0.370
Cu 0.919 0.584 0.373
Cu 0.584 0.913 0.879
Cu 0.920 0.586 0.882
Ag 0.250 0.252 0.374
Ag 0.671 0.335 0.001
Ag 0.994 0.991 0.496
Ag 0.247 0.251 0.875
Ag 0.333 0.677 0.504
I 0.289 0.464 0.296
I 0.459 0.289 0.081
I 0.210 0.032 0.175
I 0.378 0.897 0.436
I 0.613 0.105 0.285
I 0.791 0.951 0.064
I 0.548 0.715 0.182
I 0.716 0.577 0.437
I 0.954 0.778 0.293
I 0.127 0.620 0.065
I 0.895 0.378 0.198
I 0.031 0.221 0.445
I 0.289 0.472 0.811
I 0.447 0.287 0.588
I 0.220 0.029 0.688
I 0.376 0.879 0.940
I 0.611 0.108 0.801
I 0.775 0.952 0.567
I 0.558 0.712 0.696
I 0.715 0.561 0.945
I 0.952 0.784 0.808
I 0.110 0.615 0.568
I 0.898 0.375 0.711
I 0.029 0.202 0.947
Na has 4 I at 2.97–2.99 Å; Zn has 4 I at 2.61–2.63 Å; Cu has 4 I at 2.62–2.63 Å; Ag has 4 I at 2.80–2.82 Å.
Volume 32.61 Å³/atom. Energy +0.3 meV/atom.
By those neighbours, no two Na share an anion; no two Zn share an anion; the Cu polyhedra share corners with one another and form isolated groups and chains; the Ag polyhedra share corners with one another and form isolated groups. All the bonds between cations and anions together form a three-dimensional network.

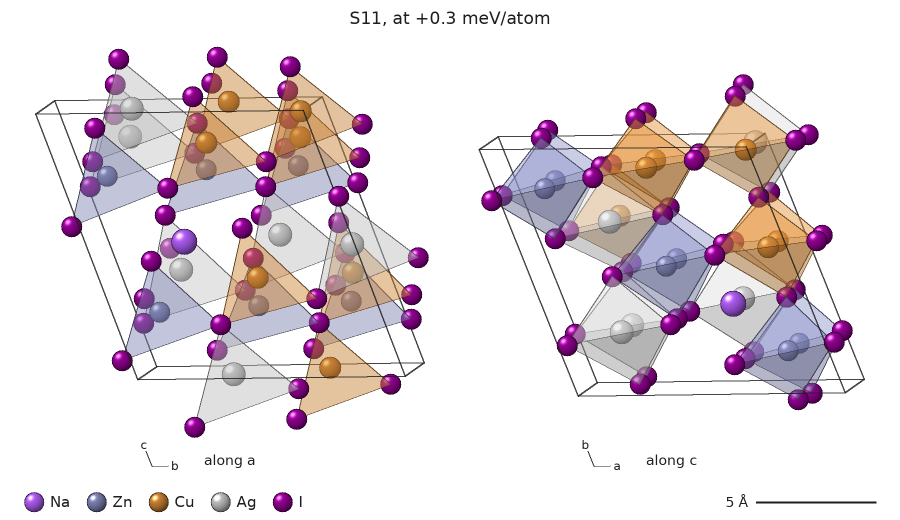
S11, at +0.3 meV/atom, seen along a (left) and along c (right), with its conventional cell outlined. Polyhedra are drawn round Zn, Cu and Ag, and the bonds of Na are left out.

S12, with 42 atoms in the cell that was calculated:
P1; a 11.383, b 11.416, c 12.266, α 105.6, β 105.5, γ 106.5
Na 0.674 0.342 0.501
Zn 0.833 0.166 0.766
Zn 0.502 0.505 0.759
Zn 0.160 0.824 0.748
Zn 0.830 0.166 0.236
Zn 0.503 0.506 0.238
Zn 0.165 0.831 0.243
Cu 0.995 0.987 0.995
Cu 0.671 0.335 0.000
Cu 0.920 0.583 0.882
Cu 0.329 0.670 0.996
Cu 0.583 0.915 0.877
Cu 0.914 0.584 0.366
Ag 0.246 0.251 0.873
Ag 0.993 0.995 0.493
Ag 0.249 0.250 0.371
Ag 0.333 0.668 0.503
Ag 0.587 0.915 0.373
I 0.035 0.206 0.954
I 0.285 0.468 0.803
I 0.448 0.285 0.584
I 0.901 0.374 0.711
I 0.711 0.544 0.942
I 0.951 0.781 0.808
I 0.104 0.612 0.560
I 0.558 0.711 0.697
I 0.371 0.876 0.934
I 0.617 0.122 0.814
I 0.788 0.954 0.584
I 0.217 0.028 0.685
I 0.026 0.222 0.436
I 0.290 0.461 0.291
I 0.468 0.289 0.069
I 0.883 0.379 0.183
I 0.712 0.577 0.432
I 0.948 0.780 0.289
I 0.128 0.619 0.064
I 0.545 0.704 0.166
I 0.366 0.894 0.441
I 0.611 0.115 0.277
I 0.789 0.950 0.060
I 0.211 0.031 0.172
Na has 4 I at 2.97–2.99 Å; Zn has 4 I at 2.61–2.63 Å; Cu has 4 I at 2.61–2.63 Å; Ag has 4 I at 2.79–2.83 Å.
Volume 32.54 Å³/atom. Energy +0.4 meV/atom.
By those neighbours, no two Na share an anion; no two Zn share an anion; the Cu polyhedra share corners with one another and form sheets; the Ag polyhedra share corners with one another and form chains. All the bonds between cations and anions together form a three-dimensional network.

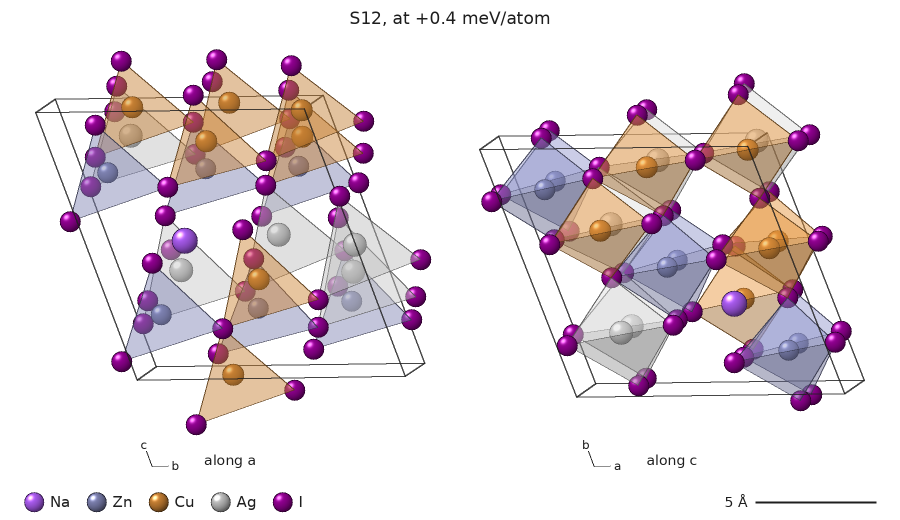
S12, at +0.4 meV/atom, seen along a (left) and along c (right), with its conventional cell outlined. Polyhedra are drawn round Zn, Cu and Ag, and the bonds of Na are left out.

S13, with 42 atoms in the cell that was calculated:
P1; a 11.437, b 11.456, c 11.752, α 81.7, β 64.9, γ 81.0
Na 0.179 0.390 0.370
Zn 0.703 0.691 0.702
Zn 0.423 0.643 0.386
Zn 0.142 0.585 0.043
Zn 0.205 0.184 0.713
Zn 0.919 0.135 0.380
Zn 0.644 0.086 0.050
Cu 0.043 0.768 0.378
Cu 0.332 0.813 0.708
Cu 0.553 0.264 0.382
Cu 0.268 0.205 0.047
Cu 0.826 0.311 0.714
Cu 0.666 0.898 0.386
Ag 0.763 0.710 0.050
Ag 0.398 0.832 0.044
Ag 0.952 0.944 0.710
Ag 0.902 0.323 0.043
Ag 0.450 0.443 0.719
I 0.568 0.870 0.634
I 0.016 0.582 0.287
I 0.947 0.728 0.625
I 0.710 0.490 0.615
I 0.283 0.813 0.309
I 0.600 0.651 0.949
I 0.660 0.693 0.313
I 0.450 0.448 0.282
I 0.852 0.936 0.975
I 0.302 0.622 0.631
I 0.212 0.798 0.955
I 0.988 0.549 0.944
I 0.063 0.361 0.653
I 0.535 0.069 0.298
I 0.448 0.228 0.628
I 0.213 0.991 0.614
I 0.791 0.317 0.307
I 0.113 0.147 0.959
I 0.166 0.157 0.293
I 0.910 0.940 0.295
I 0.341 0.420 0.985
I 0.803 0.123 0.627
I 0.709 0.301 0.961
I 0.483 0.058 0.953
Na has 4 I at 2.98–3.00 Å; Zn has 4 I at 2.60–2.63 Å; Cu has 4 I at 2.60–2.66 Å; Ag has 4 I at 2.80–2.83 Å.
Volume 32.67 Å³/atom. Energy +0.4 meV/atom.
By those neighbours, no two Na share an anion; no two Zn share an anion; the Cu polyhedra share corners with one another and form isolated groups; the Ag polyhedra share corners with one another and form isolated groups. All the bonds between cations and anions together form a three-dimensional network.

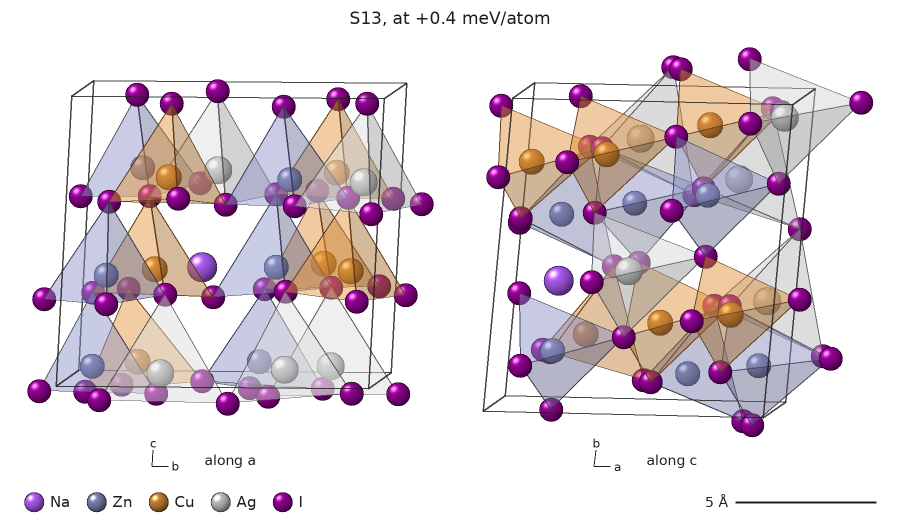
S13, at +0.4 meV/atom, seen along a (left) and along c (right), with its conventional cell outlined. Polyhedra are drawn round Zn, Cu and Ag, and the bonds of Na are left out.

S14, with 42 atoms in the cell that was calculated:
P1; a 11.424, b 11.456, c 12.200, α 105.5, β 105.6, γ 106.6
Na 0.920 0.579 0.875
Zn 0.416 0.076 0.125
Zn 0.751 0.758 0.138
Zn 0.077 0.405 0.130
Zn 0.421 0.087 0.627
Zn 0.754 0.757 0.617
Zn 0.082 0.416 0.613
Cu 0.245 0.244 0.373
Cu 0.588 0.928 0.380
Cu 0.834 0.166 0.254
Cu 0.917 0.582 0.378
Cu 0.168 0.832 0.741
Cu 0.832 0.165 0.746
Ag 0.167 0.835 0.258
Ag 0.498 0.499 0.253
Ag 0.245 0.243 0.873
Ag 0.501 0.501 0.750
Ag 0.589 0.919 0.875
I 0.454 0.276 0.315
I 0.276 0.469 0.061
I 0.383 0.868 0.184
I 0.206 0.054 0.456
I 0.798 0.966 0.325
I 0.628 0.140 0.074
I 0.718 0.543 0.184
I 0.539 0.725 0.446
I 0.126 0.612 0.320
I 0.951 0.819 0.071
I 0.037 0.196 0.185
I 0.867 0.373 0.436
I 0.478 0.287 0.825
I 0.285 0.459 0.547
I 0.369 0.870 0.671
I 0.202 0.022 0.940
I 0.813 0.961 0.811
I 0.627 0.136 0.564
I 0.699 0.536 0.652
I 0.536 0.708 0.957
I 0.154 0.628 0.804
I 0.963 0.798 0.556
I 0.029 0.206 0.671
I 0.861 0.347 0.946
Na has 4 I at 2.97–2.98 Å; Zn has 4 I at 2.60–2.63 Å; Cu has 4 I at 2.62–2.63 Å; Ag has 4 I at 2.80–2.83 Å.
Volume 32.57 Å³/atom. Energy +0.5 meV/atom.
By those neighbours, no two Na share an anion; no two Zn share an anion; the Cu polyhedra share corners with one another and form isolated groups; the Ag polyhedra share corners with one another and form isolated groups. All the bonds between cations and anions together form a three-dimensional network.

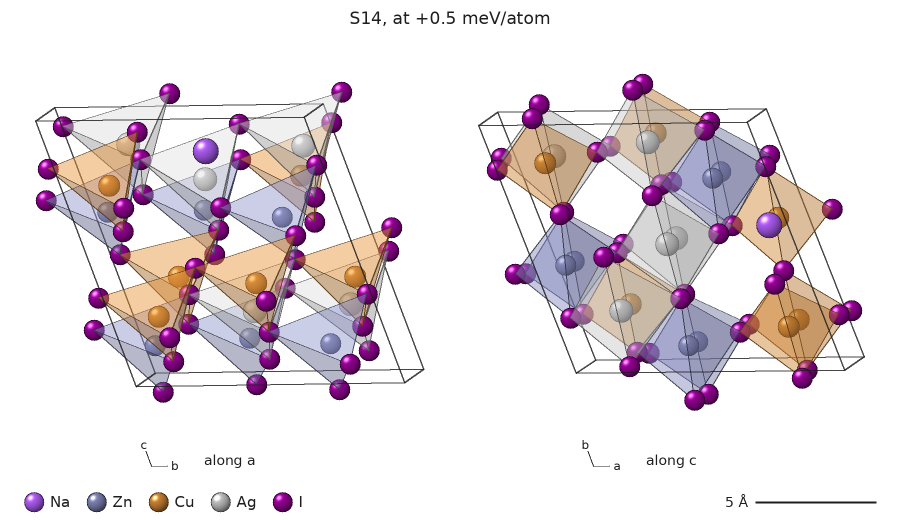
S14, at +0.5 meV/atom, seen along a (left) and along c (right), with its conventional cell outlined. Polyhedra are drawn round Zn, Cu and Ag, and the bonds of Na are left out.

S15, with 42 atoms in the cell that was calculated:
P1; a 11.444, b 11.457, c 12.240, α 105.6, β 105.6, γ 107.0
Na 0.329 0.666 0.499
Zn 0.161 0.831 0.752
Zn 0.500 0.491 0.750
Zn 0.831 0.163 0.755
Zn 0.163 0.835 0.249
Zn 0.501 0.499 0.246
Zn 0.838 0.172 0.246
Cu 0.996 0.002 0.996
Cu 0.753 0.747 0.630
Cu 0.082 0.413 0.627
Cu 0.671 0.329 0.998
Cu 0.415 0.085 0.627
Cu 0.080 0.412 0.120
Ag 0.328 0.660 0.997
Ag 0.998 0.006 0.503
Ag 0.750 0.749 0.121
Ag 0.669 0.333 0.504
Ag 0.415 0.084 0.125
I 0.561 0.711 0.712
I 0.714 0.528 0.926
I 0.957 0.789 0.818
I 0.092 0.616 0.564
I 0.888 0.377 0.706
I 0.045 0.208 0.934
I 0.288 0.436 0.803
I 0.439 0.285 0.556
I 0.218 0.046 0.703
I 0.381 0.872 0.921
I 0.621 0.118 0.811
I 0.774 0.953 0.566
I 0.544 0.719 0.208
I 0.712 0.552 0.434
I 0.965 0.776 0.319
I 0.107 0.621 0.062
I 0.877 0.381 0.189
I 0.050 0.222 0.432
I 0.286 0.429 0.292
I 0.461 0.302 0.054
I 0.194 0.042 0.190
I 0.385 0.900 0.428
I 0.637 0.110 0.312
I 0.787 0.968 0.053
Na has 4 I at 2.98 Å; Zn has 4 I at 2.61–2.63 Å; Cu has 4 I at 2.62–2.64 Å; Ag has 4 I at 2.80–2.83 Å.
Volume 32.60 Å³/atom. Energy +0.5 meV/atom.
By those neighbours, no two Na share an anion; no two Zn share an anion; the Cu polyhedra share corners with one another and form isolated groups; the Ag polyhedra share corners with one another and form isolated groups. All the bonds between cations and anions together form a three-dimensional network.

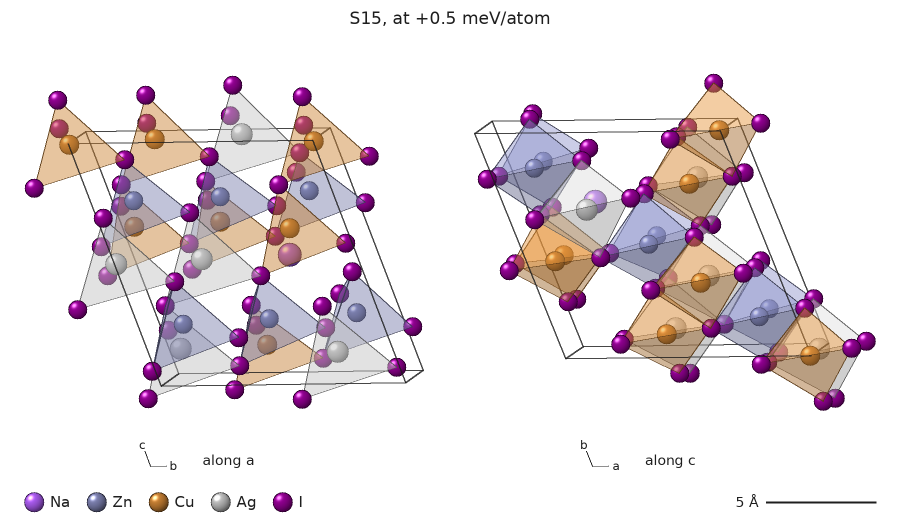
S15, at +0.5 meV/atom, seen along a (left) and along c (right), with its conventional cell outlined. Polyhedra are drawn round Zn, Cu and Ag, and the bonds of Na are left out.

S16, with 42 atoms in the cell that was calculated:
P1; a 11.453, b 11.474, c 11.749, α 81.7, β 64.9, γ 80.6
Na 0.899 0.337 0.036
Zn 0.706 0.689 0.711
Zn 0.421 0.640 0.381
Zn 0.143 0.588 0.048
Zn 0.207 0.185 0.711
Zn 0.920 0.138 0.383
Zn 0.637 0.085 0.048
Cu 0.048 0.767 0.380
Cu 0.764 0.715 0.049
Cu 0.330 0.812 0.712
Cu 0.546 0.266 0.381
Cu 0.265 0.208 0.049
Cu 0.827 0.312 0.711
Ag 0.167 0.391 0.385
Ag 0.668 0.892 0.383
Ag 0.402 0.828 0.047
Ag 0.952 0.941 0.718
Ag 0.452 0.442 0.717
I 0.565 0.867 0.648
I 0.024 0.576 0.295
I 0.949 0.728 0.626
I 0.711 0.494 0.617
I 0.285 0.817 0.311
I 0.613 0.653 0.958
I 0.665 0.677 0.295
I 0.426 0.443 0.290
I 0.840 0.927 0.983
I 0.307 0.623 0.627
I 0.216 0.799 0.959
I 0.983 0.576 0.946
I 0.063 0.363 0.651
I 0.523 0.076 0.295
I 0.448 0.228 0.627
I 0.212 0.990 0.616
I 0.782 0.317 0.318
I 0.117 0.144 0.957
I 0.164 0.176 0.297
I 0.927 0.943 0.288
I 0.338 0.422 0.982
I 0.805 0.121 0.629
I 0.695 0.299 0.956
I 0.476 0.056 0.953
Na has 4 I at 2.96–2.99 Å; Zn has 4 I at 2.61–2.63 Å; Cu has 4 I at 2.60–2.65 Å; Ag has 4 I at 2.80–2.83 Å.
Volume 32.73 Å³/atom. Energy +0.5 meV/atom.
By those neighbours, no two Na share an anion; no two Zn share an anion; no two Cu share an anion; no two Ag share an anion. All the bonds between cations and anions together form a three-dimensional network.

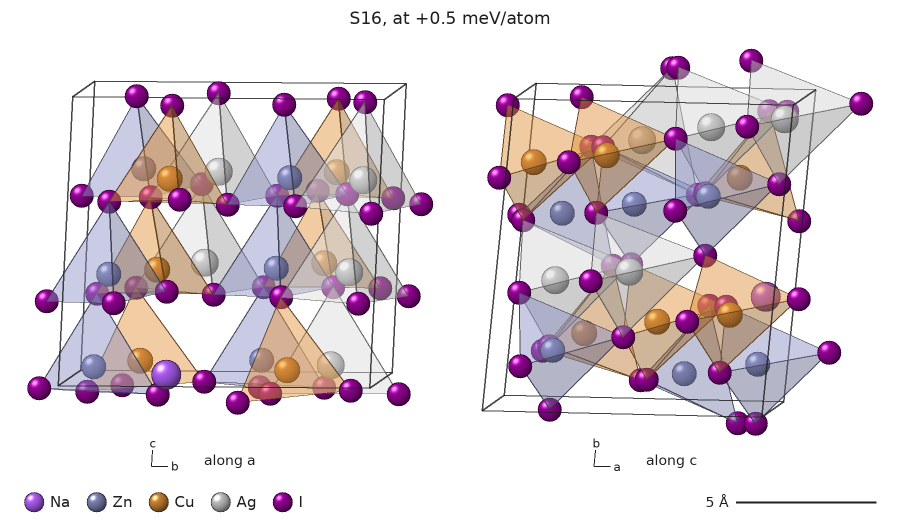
S16, at +0.5 meV/atom, seen along a (left) and along c (right), with its conventional cell outlined. Polyhedra are drawn round Zn, Cu and Ag, and the bonds of Na are left out.

S17, with 42 atoms in the cell that was calculated:
P1; a 11.363, b 11.399, c 11.506, α 81.7, β 73.6, γ 73.3
Na 0.330 0.711 0.874
Zn 0.329 0.966 0.137
Zn 0.992 0.626 0.141
Zn 0.661 0.296 0.137
Zn 0.339 0.453 0.614
Zn 0.007 0.121 0.617
Zn 0.676 0.789 0.613
Cu 0.002 0.873 0.377
Cu 0.664 0.539 0.381
Cu 0.336 0.203 0.381
Cu 0.001 0.497 0.498
Cu 0.669 0.165 0.497
Cu 0.336 0.833 0.494
Ag 0.996 0.003 0.005
Ag 0.666 0.669 0.004
Ag 0.331 0.333 0.005
Ag 0.999 0.376 0.874
Ag 0.665 0.044 0.872
I 0.251 0.809 0.311
I 0.909 0.240 0.088
I 0.234 0.188 0.208
I 0.251 0.433 0.433
I 0.913 0.473 0.317
I 0.578 0.907 0.087
I 0.901 0.853 0.204
I 0.919 0.103 0.434
I 0.585 0.140 0.314
I 0.239 0.566 0.100
I 0.567 0.521 0.204
I 0.585 0.771 0.432
I 0.267 0.302 0.796
I 0.925 0.724 0.562
I 0.240 0.682 0.665
I 0.261 0.970 0.939
I 0.934 0.966 0.796
I 0.588 0.390 0.566
I 0.912 0.348 0.676
I 0.933 0.622 0.938
I 0.612 0.631 0.791
I 0.256 0.056 0.567
I 0.578 0.017 0.675
I 0.597 0.289 0.937
Na has 4 I at 2.96–2.98 Å; Zn has 4 I at 2.60–2.63 Å; Cu has 4 I at 2.62–2.63 Å; Ag has 4 I at 2.80–2.83 Å.
Volume 32.52 Å³/atom. Energy +0.5 meV/atom.
By those neighbours, no two Na share an anion; no two Zn share an anion; the Cu polyhedra share corners with one another and form sheets; the Ag polyhedra share corners with one another and form sheets. All the bonds between cations and anions together form a three-dimensional network.

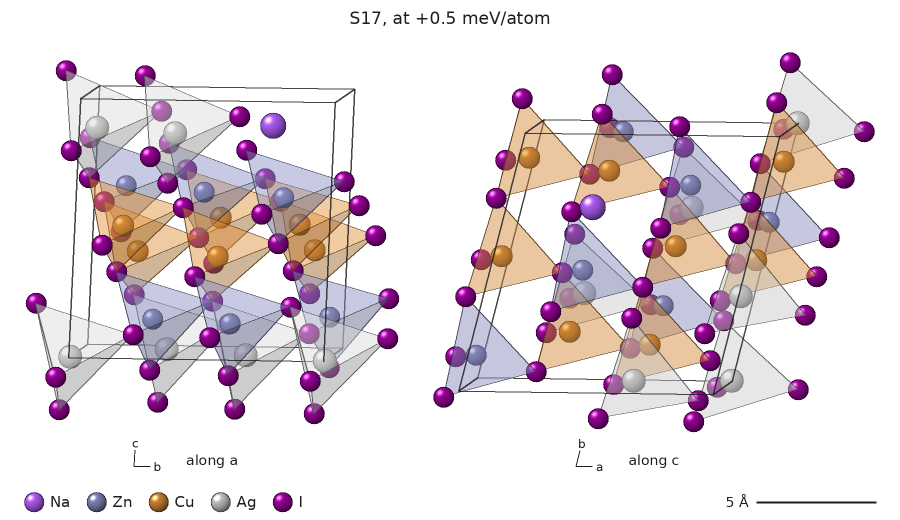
S17, at +0.5 meV/atom, seen along a (left) and along c (right), with its conventional cell outlined. Polyhedra are drawn round Zn, Cu and Ag, and the bonds of Na are left out.

S18, with 42 atoms in the cell that was calculated:
P1; a 11.388, b 11.439, c 12.242, α 105.5, β 105.4, γ 106.6
Na 0.081 0.833 0.250
Zn 0.923 0.005 0.992
Zn 0.247 0.660 0.988
Zn 0.585 0.342 0.997
Zn 0.579 0.331 0.508
Zn 0.921 0.010 0.514
Zn 0.249 0.659 0.508
Cu 0.831 0.583 0.868
Cu 0.082 0.836 0.754
Cu 0.167 0.251 0.873
Cu 0.414 0.492 0.746
Cu 0.755 0.181 0.755
Cu 0.168 0.252 0.381
Ag 0.499 0.920 0.876
Ag 0.501 0.916 0.379
Ag 0.757 0.169 0.252
Ag 0.833 0.586 0.382
Ag 0.412 0.495 0.250
I 0.459 0.696 0.937
I 0.536 0.131 0.579
I 0.038 0.623 0.806
I 0.622 0.544 0.685
I 0.798 0.386 0.943
I 0.870 0.804 0.578
I 0.374 0.287 0.810
I 0.961 0.222 0.691
I 0.136 0.048 0.940
I 0.201 0.452 0.568
I 0.719 0.969 0.807
I 0.278 0.874 0.675
I 0.138 0.063 0.468
I 0.850 0.791 0.039
I 0.723 0.943 0.312
I 0.306 0.881 0.164
I 0.467 0.707 0.463
I 0.190 0.455 0.051
I 0.048 0.592 0.309
I 0.629 0.554 0.175
I 0.796 0.375 0.463
I 0.532 0.142 0.066
I 0.373 0.272 0.315
I 0.977 0.213 0.182
Na has 4 I at 2.97–2.99 Å; Zn has 4 I at 2.60–2.63 Å; Cu has 4 I at 2.62–2.63 Å; Ag has 4 I at 2.80–2.83 Å.
Volume 32.57 Å³/atom. Energy +0.5 meV/atom.

S19, with 42 atoms in the cell that was calculated:
P1; a 10.266, b 11.231, c 13.473, α 80.2, β 87.6, γ 63.9
Na 0.792 0.230 0.029
Zn 0.957 0.885 0.861
Zn 0.522 0.609 0.650
Zn 0.625 0.559 0.212
Zn 0.190 0.278 0.987
Zn 0.290 0.218 0.535
Zn 0.847 0.938 0.323
Cu 0.873 0.557 0.453
Cu 0.770 0.611 0.902
Cu 0.537 0.221 0.783
Cu 0.436 0.271 0.238
Cu 0.469 0.883 0.382
Cu 0.107 0.938 0.566
Ag 0.346 0.945 0.811
Ag 0.136 0.541 0.706
Ag 0.009 0.607 0.146
Ag 0.679 0.275 0.483
Ag 0.211 0.885 0.121
I 0.491 0.820 0.201
I 0.218 0.802 0.936
I 0.817 0.782 0.986
I 0.616 0.524 0.025
I 0.603 0.756 0.740
I 0.997 0.417 0.840
I 0.413 0.481 0.782
I 0.761 0.432 0.585
I 0.147 0.480 0.511
I 0.889 0.467 0.284
I 0.482 0.444 0.323
I 0.310 0.147 0.358
I 0.272 0.426 0.075
I 0.663 0.081 0.173
I 0.078 0.162 0.124
I 0.425 0.100 0.919
I 0.813 0.147 0.828
I 0.550 0.137 0.612
I 0.147 0.111 0.652
I 0.968 0.822 0.682
I 0.933 0.086 0.407
I 0.340 0.757 0.498
I 0.730 0.815 0.453
I 0.086 0.756 0.263
Na has 4 I at 2.97–2.99 Å; Zn has 4 I at 2.60–2.63 Å; Cu has 4 I at 2.60–2.66 Å; Ag has 4 I at 2.80–2.84 Å.
Volume 32.72 Å³/atom. Energy +0.5 meV/atom.

S764, with 42 atoms in the cell that was calculated:
P1; a 10.201, b 11.242, c 13.512, α 80.4, β 88.0, γ 63.9
Na 0.818 0.394 0.088
Zn 0.448 0.778 0.210
Zn 0.547 0.732 0.755
Zn 0.119 0.447 0.545
Zn 0.230 0.400 0.092
Zn 0.788 0.106 0.875
Zn 0.881 0.060 0.430
Cu 0.206 0.772 0.961
Cu 0.971 0.399 0.839
Cu 0.861 0.451 0.305
Cu 0.631 0.057 0.181
Cu 0.531 0.113 0.627
Cu 0.302 0.728 0.510
Ag 0.403 0.051 0.930
Ag 0.063 0.732 0.265
Ag 0.279 0.119 0.375
Ag 0.729 0.390 0.601
Ag 0.940 0.784 0.703
I 0.523 0.194 0.798
I 0.934 0.845 0.898
I 0.310 0.904 0.826
I 0.660 0.856 0.624
I 0.745 0.595 0.899
I 0.469 0.579 0.671
I 0.118 0.504 0.724
I 0.927 0.222 0.760
I 0.186 0.867 0.130
I 0.592 0.517 0.241
I 0.984 0.564 0.166
I 0.355 0.516 0.972
I 0.410 0.251 0.245
I 0.145 0.251 0.003
I 0.768 0.161 0.056
I 0.592 0.885 0.093
I 0.852 0.534 0.473
I 0.257 0.185 0.568
I 0.644 0.237 0.495
I 0.993 0.191 0.300
I 0.075 0.919 0.575
I 0.804 0.911 0.341
I 0.438 0.840 0.390
I 0.257 0.556 0.424
Na has 6 I at 2.99–3.36 Å; Zn has 4 I at 2.56–2.66 Å; Cu has 4 I at 2.57–2.70 Å; Ag has 4 I at 2.78–2.89 Å.
Volume 32.63 Å³/atom. Energy +2.8 meV/atom.
By those neighbours, no two Na share an anion; no two Zn share an anion; no two Cu share an anion; no two Ag share an anion. All the bonds between cations and anions together form a three-dimensional network.

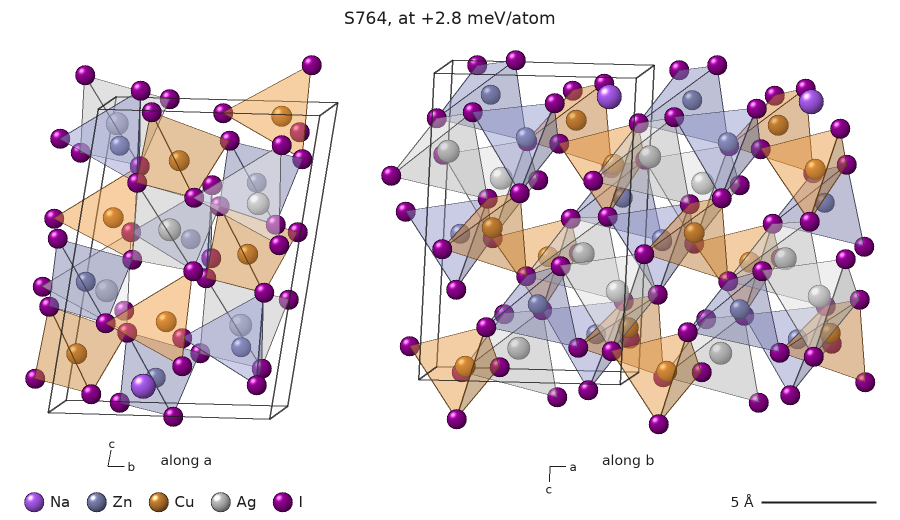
S764, at +2.8 meV/atom, seen along a (left) and along b (right), with its conventional cell outlined. Polyhedra are drawn round Zn, Cu and Ag, and the bonds of Na are left out.

S892, with 42 atoms in the cell that was calculated:
P1; a 8.776, b 10.222, c 15.933, α 106.1, β 90.4, γ 90.4
Na 0.710 0.416 0.079
Zn 0.237 0.017 0.822
Zn 0.760 0.402 0.767
Zn 0.228 0.678 0.156
Zn 0.748 0.063 0.101
Zn 0.231 0.341 0.488
Zn 0.751 0.744 0.440
Cu 0.994 0.736 0.931
Cu 0.013 0.334 0.972
Cu 0.992 0.399 0.268
Cu 0.990 0.009 0.322
Cu 0.993 0.068 0.602
Cu 0.997 0.678 0.656
Ag 0.497 0.074 0.606
Ag 0.488 0.004 0.318
Ag 0.492 0.741 0.928
Ag 0.491 0.669 0.651
Ag 0.485 0.395 0.269
I 0.230 0.229 0.617
I 0.761 0.267 0.884
I 0.497 0.523 0.776
I 0.497 0.947 0.741
I 0.761 0.231 0.609
I 0.262 0.276 0.890
I 0.004 0.555 0.779
I 0.990 0.603 0.051
I 0.228 0.898 0.949
I 0.753 0.930 0.219
I 0.494 0.196 0.108
I 0.476 0.622 0.068
I 0.760 0.897 0.943
I 0.221 0.944 0.216
I 0.990 0.225 0.112
I 0.987 0.273 0.389
I 0.227 0.563 0.284
I 0.759 0.602 0.553
I 0.489 0.862 0.447
I 0.493 0.282 0.410
I 0.753 0.561 0.283
I 0.226 0.607 0.547
I 0.998 0.890 0.447
I 0.993 0.942 0.723
Na has 6 I at 2.99–3.28 Å; Zn has 4 I at 2.57–2.68 Å; Cu has 4 I at 2.53–2.76 Å; Ag has 4 I at 2.79–2.87 Å.
Volume 32.69 Å³/atom. Energy +3.9 meV/atom.
By those neighbours, no two Na share an anion; no two Zn share an anion; the Cu polyhedra share corners with one another and form chains; the Ag polyhedra share corners with one another and form isolated groups. All the bonds between cations and anions together form a three-dimensional network.

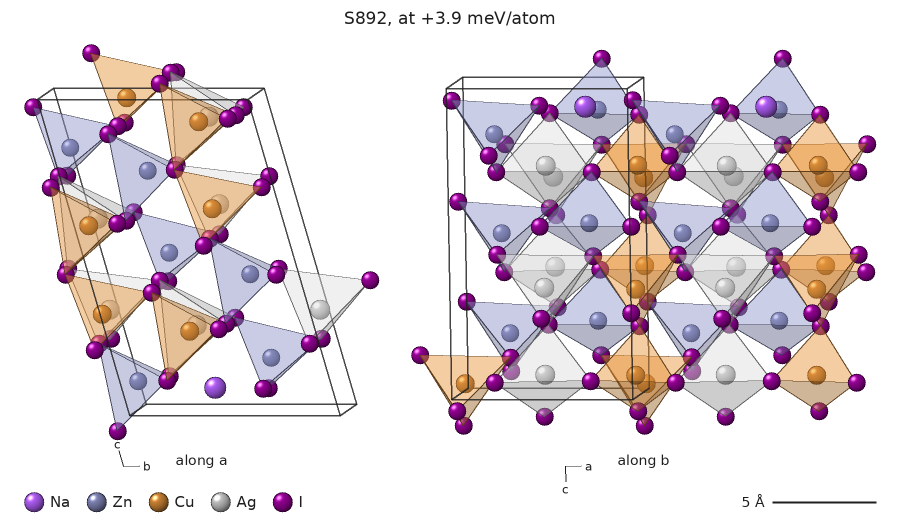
S892, at +3.9 meV/atom, seen along a (left) and along b (right), with its conventional cell outlined. Polyhedra are drawn round Zn, Cu and Ag, and the bonds of Na are left out.

S908, with 42 atoms in the cell that was calculated:
P1; a 8.715, b 11.468, c 14.802, α 91.4, β 90.9, γ 112.2
Na 0.465 0.279 0.265
Zn 0.142 0.342 0.342
Zn 0.168 0.335 0.827
Zn 0.505 0.999 0.998
Zn 0.494 0.997 0.500
Zn 0.829 0.666 0.665
Zn 0.835 0.671 0.163
Cu 0.577 0.667 0.415
Cu 0.583 0.666 0.913
Cu 0.930 0.330 0.075
Cu 0.904 0.333 0.576
Cu 0.249 0.998 0.747
Cu 0.253 0.989 0.252
Ag 0.995 0.003 0.995
Ag 0.991 0.000 0.498
Ag 0.326 0.664 0.664
Ag 0.333 0.669 0.164
Ag 0.665 0.335 0.833
I 0.868 0.735 0.497
I 0.645 0.760 0.253
I 0.430 0.423 0.428
I 0.039 0.088 0.819
I 0.876 0.740 0.995
I 0.640 0.760 0.752
I 0.445 0.420 0.923
I 0.049 0.091 0.321
I 0.211 0.402 0.170
I 0.982 0.428 0.917
I 0.783 0.087 0.093
I 0.363 0.750 0.487
I 0.197 0.400 0.659
I 0.925 0.410 0.412
I 0.775 0.085 0.592
I 0.373 0.753 0.987
I 0.540 0.070 0.831
I 0.307 0.093 0.586
I 0.111 0.753 0.757
I 0.728 0.427 0.144
I 0.545 0.061 0.332
I 0.308 0.085 0.088
I 0.111 0.747 0.259
I 0.698 0.420 0.656
Na has 5 I at 2.94–3.36 Å; Zn has 4 I at 2.53–2.69 Å; Cu has 4 I at 2.58–2.67 Å; Ag has 4 I at 2.78–2.84 Å.
Volume 32.58 Å³/atom. Energy +4.0 meV/atom.
By those neighbours, no two Na share an anion; no two Zn share an anion; no two Cu share an anion; no two Ag share an anion. All the bonds between cations and anions together form a three-dimensional network.

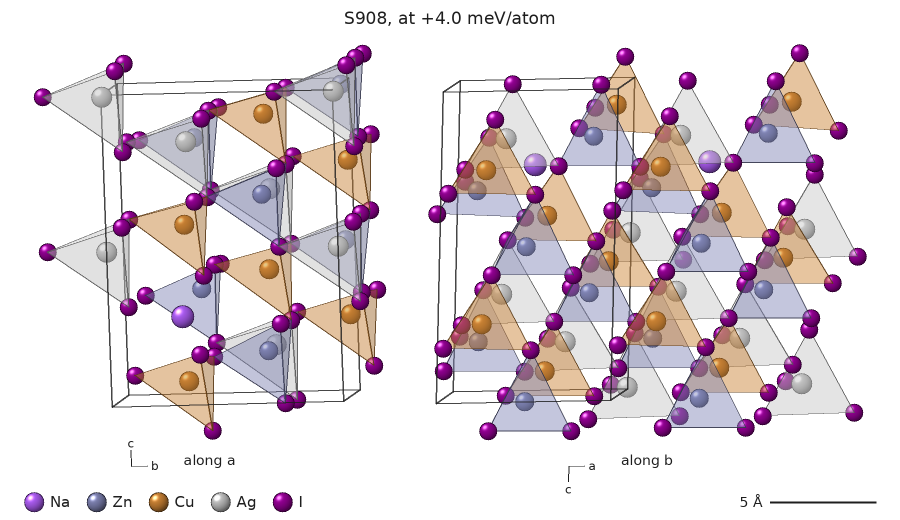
S908, at +4.0 meV/atom, seen along a (left) and along b (right), with its conventional cell outlined. Polyhedra are drawn round Zn, Cu and Ag, and the bonds of Na are left out.

The lowest state's formation energy from the elements is -0.547 eV per atom. It lies at +9.9 meV/atom against the lowest mixture of the competing phases that were tried. At 0 K in this potential, NaZn6Cu6Ag5I24 is unstable against decomposition into ZnI2, NaI, ZnAg2I4 and ZnCu2I4. In this potential, at 100 and 200 K NaZn6Cu6Ag5I24 is unstable, and would split into NaI, ZnAg2I4, ZnCu2I4 and ZnI2; at 300 and 450 K it is within 5 meV/atom of CuI, NaI, ZnAg2I4 and ZnI2, which is taken as too close to call; at 600 and 750 K it is within 5 meV/atom of AgI, CuI, Na2ZnI4 and ZnI2, which is taken as too close to call; at 900 K it is unstable, and would split into AgI, CuI, NaI and ZnI2 gas.
